# Growing a film: the amorphous limit and substrates: Cs6KTlZn6Au4Cl24, polymorph F1

The nominal charges in Cs6KTlZn6Au4Cl24 are Cs +1, K +1, Tl +1, Zn +2, Au +1 and Cl -1.

Five copies of S1, of 126 atoms each, were melted in the learned potential at 1600 K, which is superheated and no melting point, and held there for 8 ps. Each liquid was relaxed as it stood, and also cooled from 1200 to 320 K at 27.5 K/ps and then relaxed.

To melt it, the crystal was expanded and heated in steps. The slowest element's mean square displacement in each step, as the median of the five, and then in each held liquid over its second half:
```
1200 K  1.84 Å²
1600 K  9.42 Å²
in the liquids: 11.2 12.1 8.1 12.2 8.7 Å²
```

Energies in meV/atom at 0 K. Strongest Bragg peak (S1 has 0.40; above 0.5 not counted as a glass, a test that a recrystallised sample would pass here). Share of the nominal anions bonded to another one.
```
melt  quench   E - E(S1)  V/V(S1)  Bragg peak  paired anions
   1  at once      +53.9     1.06        0.16           0.00
   2  at once      +40.8     1.06        0.21           0.00
   3  at once      +43.1     1.09        0.14           0.00
   4  at once      +43.2     1.06        0.16           0.00
   5  at once      +39.5     1.04        0.14           0.00
   1  cooled       +31.0     1.06        0.13           0.00
   2  cooled       +21.4     1.04        0.19           0.00
   3  cooled       +30.2     1.06        0.15           0.00
   4  cooled       +34.9     1.08        0.14           0.00
   5  cooled       +31.3     1.06        0.18           0.00
at once: 5 glasses, lowest +39.5, mean +44.1, standard deviation 5.7
cooled: 5 glasses, lowest +21.4, mean +29.8, standard deviation 5.0
```

The samples are small and were cooled in picoseconds, so a real amorphous film would lie lower, and the limit is an upper bound. The standard deviation is between melts, and leaves out the error of the potential. Only lattices were compared, with nothing calculated of the interface or of reactions at it. Matches in large cells often arise by chance.

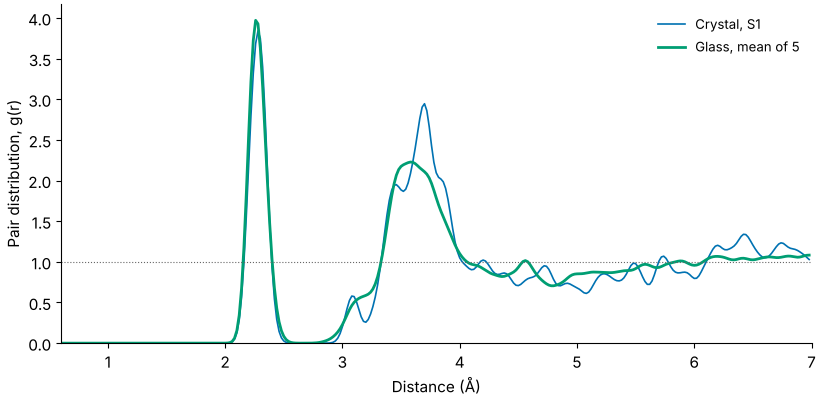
The pair distribution of all atoms in S1 and in the cooled glasses, broadened by 0.05 Å.

Each close polymorph's matches follow. Planes are indexed in the conventional cell on the first line, and a positive strain stretches the film.

```
F1: P1, a b c 9.503 9.749 14.055, angles 81.7 77.1 89.6, from DFT, at this ordering's positions with shared sites taken as one
substrate  face        film plane  cells, film:substrate  area (Å²)  film's strains (%)
BaF2       (0 0 1)     (0 0 1)                       1:5       95.0  +2.64 -0.05
substrates that match: 1 of 29
```

```
S25: P1, a b c 10.176 12.349 12.471, angles 107.5 112.9 104.8, from DFT
substrate  face        film plane  cells, film:substrate  area (Å²)  film's strains (%)
Au         (1 1 1)     (0 1 0)                      1:16      116.6  +1.41 -1.64
substrates that match: 1 of 29
```

```
F2: P1, a b c 9.576 10.070 13.556, angles 81.1 77.4 89.6, from DFT, at this ordering's positions with shared sites taken as one
substrate  face        film plane  cells, film:substrate  area (Å²)  film's strains (%)
Al2O3      (0 1 -1 2)  (0 0 1)                       1:4       97.2  +1.68 -0.85
KCl        (0 0 1)     (0 0 1)                       1:5       97.0  +2.89 -2.20
substrates that match: 2 of 29
```

```
S15: P1, a b c 9.508 12.040 12.690, angles 100.7 103.3 112.9, from DFT
substrate  face        film plane  cells, film:substrate  area (Å²)  film's strains (%)
Pt         (1 1 1)     (0 0 1)                      1:16      106.9  +1.28 +0.15
Al2O3      (0 0 0 1)   (0 1 0)                       1:6      117.2  +2.15 -2.27
substrates that match: 2 of 29
```

```
S8: P1, a b c 9.543 9.835 13.955, angles 82.6 76.1 89.6, from DFT
substrate  face        film plane  cells, film:substrate  area (Å²)  film's strains (%)
BaF2       (0 0 1)     (0 0 1)                       1:5       95.0  +2.21 -0.92
substrates that match: 1 of 29
```

```
S17: P1, a b c 9.470 11.882 12.650, angles 100.9 102.5 111.2, from DFT
substrate  face        film plane  cells, film:substrate  area (Å²)  film's strains (%)
MgO        (0 0 1)     (0 0 1)                      1:12      105.2  +2.70 -2.42
InP        (0 0 1)     (0 0 1)                       1:6      104.0  +2.11 -2.98
Al2O3      (0 0 0 1)   (0 1 0)                       1:6      117.2  +1.63 -1.39
substrates that match: 3 of 29
```

```
S7: P1, a b c 9.537 9.650 14.151, angles 82.8 77.1 89.0, from DFT
substrate  face        film plane  cells, film:substrate  area (Å²)  film's strains (%)
BaF2       (0 0 1)     (0 0 1)                       1:5       95.0  +2.68 +0.59
substrates that match: 1 of 29
```

```
F3: P1, a b c 9.593 9.817 13.902, angles 96.5 103.8 90.8, from DFT, at this ordering's positions with shared sites taken as one
substrate  face        film plane  cells, film:substrate  area (Å²)  film's strains (%)
BaF2       (0 0 1)     (0 0 1)                       1:5       95.0  +1.83 -0.88
KCl        (0 0 1)     (0 0 1)                       1:5       97.0  +2.90 +0.15
substrates that match: 2 of 29
```

```
S18: P1, a b c 9.521 10.002 13.804, angles 81.8 76.1 88.4, from DFT
substrate  face        film plane  cells, film:substrate  area (Å²)  film's strains (%)
BaF2       (0 0 1)     (0 0 1)                       1:5       95.0  +2.78 -2.85
Al2O3      (0 1 -1 2)  (0 0 1)                       1:4       97.2  +2.95 -0.80
substrates that match: 2 of 29
```

```
S129: P1, a b c 10.202 12.361 12.545, angles 118.7 104.5 99.4, from DFT
substrate  face        film plane  cells, film:substrate  area (Å²)  film's strains (%)
Au         (1 1 1)     (0 1 -1)                     1:16      116.6  +0.12 -1.54
substrates that match: 1 of 29
```

Those substrates' conventional cells, in Å, as relaxed in r²SCAN+rVV10:
```
BaF2     Fm-3m     6.166 6.166 6.166
Au       Fm-3m     4.103 4.103 4.103
Al2O3    R-3c      4.750 4.750 12.962
KCl      Fm-3m     6.230 6.230 6.230
Pt       Fm-3m     3.929 3.929 3.929
MgO      Fm-3m     4.187 4.187 4.187
InP      F-43m     5.887 5.887 5.887
```
